# The vibrations of Cs15Na3Nb2V2AsPO24

The nominal charges in Cs15Na3Nb2V2AsPO24 are Cs +1, Na +1, Nb +5, V +5, As +5, P +5 and O -2. These are the harmonic vibrations of its low states, in a learned interatomic potential.

## S1, at 0.0 meV/atom

Harmonic phonons, in a supercell of 96 atoms: the mean frequency is 8.25 THz and the highest 30.60 THz.
This small supercell only interpolates most wave vectors, so imaginary modes in it are weak evidence of instability. They came out at q = (0, 0.5, 0.5), 0.80i THz (its cell is too large to follow); q = (0, 0.5, 0), 0.75i THz (its cell is too large to follow); q = (0.5, 0, 0.5), 0.32i THz (its cell is too large to follow).
On the mesh, 0.4% of the modes came out below 0.3i THz. Imaginary modes count as real in what follows.
The zero-point energy is 51.2 meV/atom. The vibrational free energy is -6.7 meV/atom at 300 K and -302.8 at 900 K, with entropies of 3.99 and 7.00 k per atom.

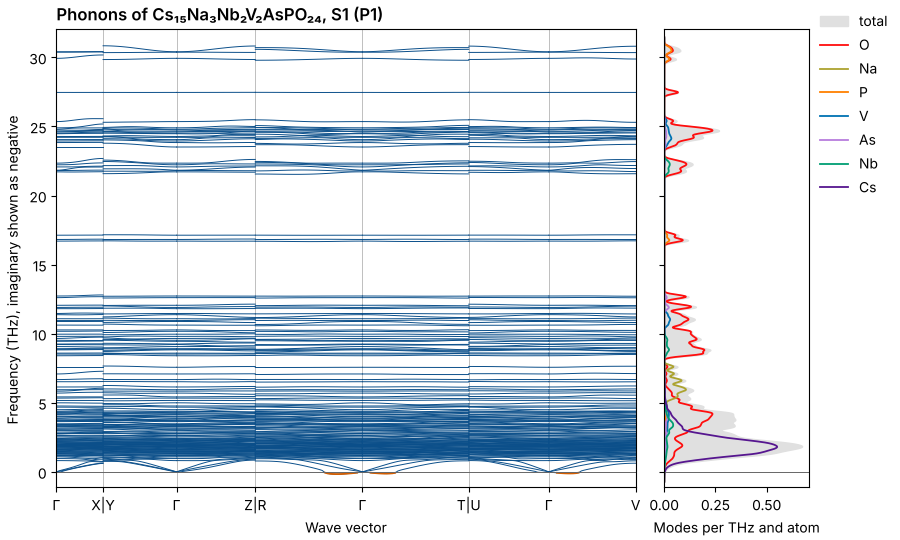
The phonon dispersion of S1, the lowest state, and its density of states by element, from finite displacements in a supercell of 384 atoms in the learned potential, with no splitting of longitudinal and transverse optical modes at Γ. A branch dips to 0.16i THz, but only where it is interpolated: at the wave vectors that the supercell holds, none is imaginary. The search's smaller supercell had given 0.80i THz at q = (0, 0.5, 0.5), which this one doesn't bear out. The top tenth of the frequency range, which ends near 30.8 THz, is 55% O and 45% P by kinetic energy, and the lowest 15% of the modes are 82% Cs.

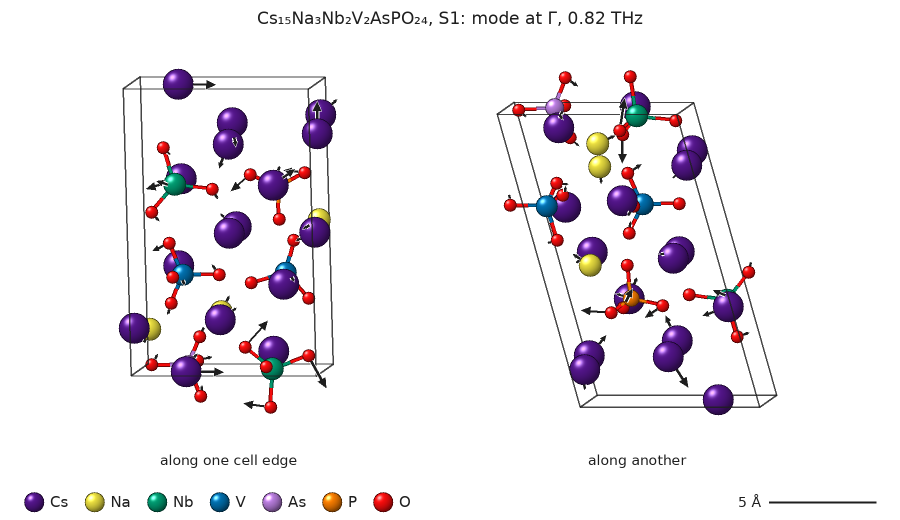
The lowest optical mode at Γ, in S1: 0.82 THz (27 cm⁻¹). By kinetic energy it is 75% Cs and 21% O. The arrows give the atoms' displacements, much enlarged and seen along two edges of the cell. Those under 15% of the largest are left out.

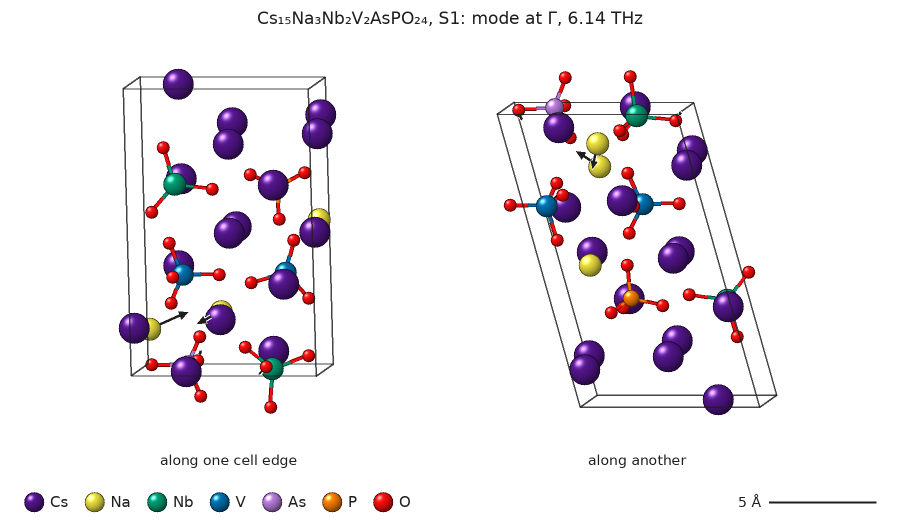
The mode at Γ in which Na carries most of the motion, in S1: 6.14 THz (205 cm⁻¹). By kinetic energy it is 90% Na. The arrows give the atoms' displacements, much enlarged and seen along two edges of the cell. Those under 15% of the largest are left out.

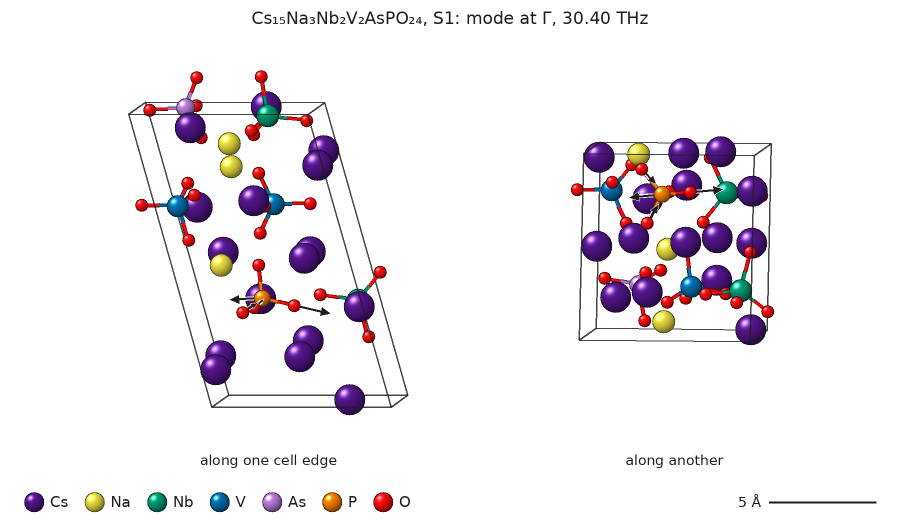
The highest mode at Γ, in S1: 30.40 THz (1014 cm⁻¹). By kinetic energy it is 54% O and 46% P. The arrows give the atoms' displacements, much enlarged and seen along two edges of the cell. Those under 15% of the largest are left out.

## S32, at +2.0 meV/atom

Harmonic phonons, in a supercell of 48 atoms: the mean frequency is 8.21 THz and the highest 30.85 THz.
This small supercell only interpolates most wave vectors, so imaginary modes in it are weak evidence of instability. They came out at q = (0.5, 0.5, 0), 1.38i THz (its cell is too large to follow); q = (0.5, 0.5, 0.5), 1.17i THz (its cell is too large to follow); q = (0.5, 0, 0.5), 0.99i THz (its cell is too large to follow); q = (0, 0.5, 0), 0.86i THz (its cell is too large to follow).
On the mesh, 1.6% of the modes came out below 0.3i THz. Imaginary modes count as real in what follows.
The zero-point energy is 51.0 meV/atom. The vibrational free energy is -9.3 meV/atom at 300 K and -310.5 at 900 K, with entropies of 4.09 and 7.10 k per atom.

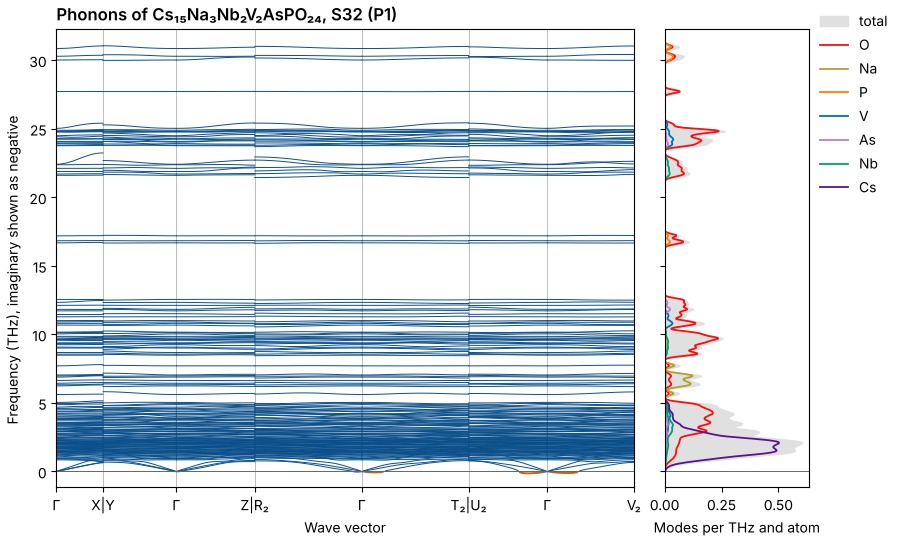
The phonon dispersion of S32, at +2.0 meV/atom, and its density of states by element, from finite displacements in a supercell of 384 atoms in the learned potential, with no splitting of longitudinal and transverse optical modes at Γ. A branch dips to 0.14i THz, but only where it is interpolated: at the wave vectors that the supercell holds, none is imaginary. The search's smaller supercell had given 1.38i THz at q = (0.5, 0.5, 0), which this one doesn't bear out. The top tenth of the frequency range, which ends near 31.1 THz, is 56% O and 44% P by kinetic energy, and the lowest 15% of the modes are 83% Cs.

## S128, at +5.3 meV/atom

Harmonic phonons, in a supercell of 48 atoms: the mean frequency is 8.22 THz and the highest 30.61 THz.
This small supercell only interpolates most wave vectors, so imaginary modes in it are weak evidence of instability. They came out at q = (0.5, 0, 0.5), 1.42i THz (its cell is too large to follow); q = (0.5, 0.5, 0), 1.37i THz (its cell is too large to follow); q = (0.5, 0.5, 0.5), 1.36i THz (its cell is too large to follow); q = (0.5, 0, 0), 1.30i THz (its cell is too large to follow).
On the mesh, 0.9% of the modes came out below 0.3i THz. Imaginary modes count as real in what follows.
The zero-point energy is 51.1 meV/atom. The vibrational free energy is -8.1 meV/atom at 300 K and -306.9 at 900 K, with entropies of 4.04 and 7.05 k per atom.

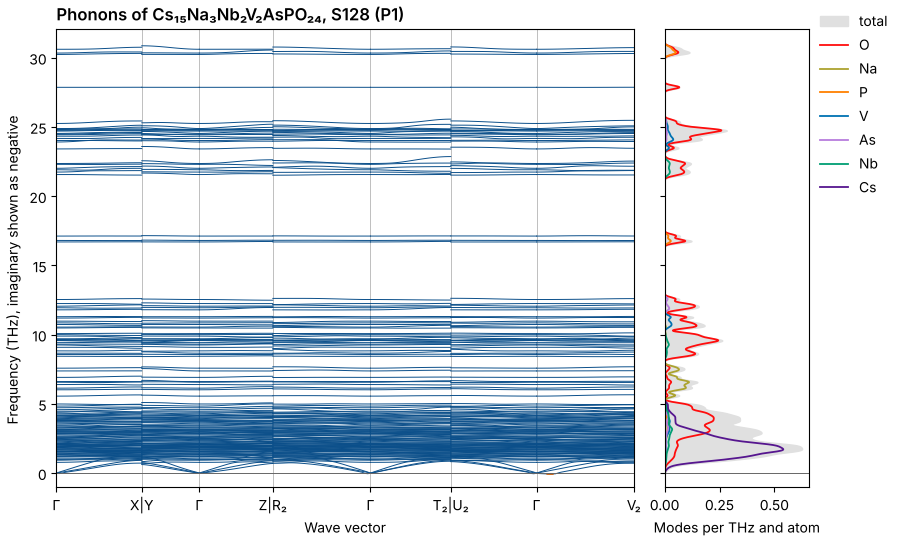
The phonon dispersion of S128, at +5.3 meV/atom, and its density of states by element, from finite displacements in a supercell of 384 atoms in the learned potential, with no splitting of longitudinal and transverse optical modes at Γ. No branch is imaginary by more than 0.1i THz. The search's smaller supercell had given 1.42i THz at q = (0.5, 0, 0.5), which this one doesn't bear out. The top tenth of the frequency range, which ends near 30.9 THz, is 65% O and 35% P by kinetic energy, and the lowest 15% of the modes are 85% Cs.
